# The melt: density, structure, diffusion, conductivity and viscosity: Ti2Sn3S7O28, polymorph F1

The nominal charges in Ti2Sn3S7O28 are Ti +4, Sn +2, S +6 and O -2.

Classical molecular dynamics of the melt in a learned interatomic potential, with diffusion from mean squared displacements and viscosity from the Green–Kubo relation. A melt has no memory of a polymorph, so this holds for the composition. The box holds 480 atoms for 82 ps, so the melt cannot part into two liquids or lose a gas as a real one might, and diffusion in so small a box is somewhat too slow. The nuclei are classical, and the potential has no explicit electrons.

A box of 480 atoms was melted at 1840 K and drawn out into a cube. Copies were run at 1.05, 1.2 and 1.35 times 1320 K, from which a slab of polymorph F1 showed signs of melting beside its melt in the runs on the crystal. The melting point may lie well below that. Each settled for 12 ps and was measured for 20 ps at zero pressure, and then ran for 50 ps at its mean volume with a weak thermostat. The time step was 2 fs.

A run is left out if it swelled to over 2.5 times the volume of the crystal at rest, as when something boils off, or if its volume drifted steadily by over 6% from the first three tenths of the measured stretch to the last three. So is any run hotter than one that swelled.

| T (K) | Volume over the crystal's | Drift (%) | Kept |
| --- | --- | --- | --- |
| 1390 | 1.34 ± 0.01 | 1.9 | yes |
| 1580 | 1.53 ± 0.05 | 6.8 | no |
| 1780 | 1.78 ± 0.11 | 15.6 | no |

## Density and heat capacity

The enthalpy is measured from the crystal at rest, whose volume is 13.77 Å³ per atom. Errors are from five blocks, and are doubled, since a melt's blocks are correlated. The density is 1.66054 × 28.106/V, where 28.106 is the mean atomic mass.

| T set (K) | T found (K) | Enthalpy (meV/atom) | V (Å³/atom) | Density (g/cm³) |
| --- | --- | --- | --- | --- |
| 1390 | 1391 | 456.7 ± 6.3 | 18.47 ± 0.16 | 2.527 ± 0.022 |

A melt that is still settling, or boiling, shows a drift. These are successive tenths of each measured stretch, as the enthalpy and V.

| Tenth | 1390 K |
| --- | --- |
| 1 | 456.7, 18.39 |
| 2 | 454.6, 18.40 |
| 3 | 456.2, 18.38 |
| 4 | 458.7, 18.44 |
| 5 | 471.6, 18.39 |
| 6 | 465.1, 18.38 |
| 7 | 450.9, 18.09 |
| 8 | 451.6, 18.61 |
| 9 | 454.8, 18.80 |
| 10 | 446.9, 18.79 |

## Structure

g(r) is the density of one element's atoms at a distance r from another's, over their mean density. It was gathered in steps of 0.05 Å, and is printed in steps of 0.1 Å from the first that isn't empty.

At 1390 K:

| r (Å) | O–O | O–S | O–Ti | O–Sn | S–S | S–Ti | S–Sn | Ti–Ti | Ti–Sn | Sn–Sn |
| --- | --- | --- | --- | --- | --- | --- | --- | --- | --- | --- |
| 1.25 | 0 | 0.01 | 0 | 0 | 0 | 0 | 0 | 0 | 0 | 0 |
| 1.35 | 0 | 3.60 | 0 | 0 | 0 | 0 | 0 | 0 | 0 | 0 |
| 1.45 | 0 | 18.79 | 0 | 0 | 0 | 0 | 0 | 0 | 0 | 0 |
| 1.55 | 0 | 10.38 | 0.55 | 0 | 0 | 0 | 0 | 0 | 0 | 0 |
| 1.65 | 0 | 2.03 | 2.88 | 0 | 0 | 0 | 0 | 0 | 0 | 0 |
| 1.75 | 0 | 0.26 | 4.52 | 0.04 | 0 | 0 | 0 | 0 | 0 | 0 |
| 1.85 | 0 | 0.04 | 5.05 | 0.76 | 0 | 0 | 0 | 0 | 0 | 0 |
| 1.95 | 0 | 0.01 | 5.80 | 2.92 | 0 | 0 | 0 | 0 | 0 | 0 |
| 2.05 | 0.01 | 0.01 | 4.49 | 3.93 | 0 | 0 | 0 | 0 | 0 | 0 |
| 2.15 | 0.15 | 0 | 2.67 | 3.36 | 0 | 0 | 0 | 0 | 0 | 0 |
| 2.25 | 1.07 | 0 | 1.35 | 2.46 | 0 | 0 | 0 | 0 | 0 | 0 |
| 2.35 | 2.87 | 0.01 | 0.71 | 1.76 | 0 | 0.01 | 0 | 0 | 0 | 0 |
| 2.45 | 3.56 | 0.02 | 0.41 | 1.25 | 0 | 0.16 | 0 | 0 | 0 | 0 |
| 2.55 | 2.34 | 0.03 | 0.30 | 0.94 | 0 | 1.00 | 0.10 | 0 | 0 | 0 |
| 2.65 | 1.40 | 0.05 | 0.21 | 0.79 | 0 | 1.94 | 0.50 | 0.06 | 0 | 0 |
| 2.75 | 1.17 | 0.08 | 0.20 | 0.66 | 0.02 | 1.87 | 0.86 | 0.23 | 0 | 0 |
| 2.85 | 1.19 | 0.15 | 0.19 | 0.63 | 0.07 | 1.39 | 1.18 | 0.22 | 0.02 | 0 |
| 2.95 | 1.14 | 0.26 | 0.25 | 0.62 | 0.07 | 1.48 | 1.28 | 0.25 | 0.11 | 0 |
| 3.05 | 1.07 | 0.36 | 0.32 | 0.62 | 0.07 | 2.56 | 1.86 | 0.23 | 0.25 | 0 |
| 3.15 | 0.97 | 0.50 | 0.44 | 0.66 | 0.04 | 4.03 | 2.44 | 0.22 | 0.46 | 0.02 |
| 3.25 | 0.87 | 0.63 | 0.61 | 0.70 | 0.05 | 4.61 | 3.34 | 0.55 | 0.86 | 0.03 |
| 3.35 | 0.80 | 0.79 | 0.79 | 0.83 | 0.09 | 4.18 | 3.55 | 1.38 | 1.70 | 0.09 |
| 3.45 | 0.76 | 0.89 | 1.02 | 0.88 | 0.16 | 2.70 | 3.28 | 1.73 | 2.56 | 0.09 |
| 3.55 | 0.73 | 0.99 | 1.25 | 0.97 | 0.20 | 1.36 | 2.68 | 1.96 | 2.94 | 0.13 |
| 3.65 | 0.73 | 1.11 | 1.40 | 1.05 | 0.32 | 0.63 | 2.08 | 1.16 | 2.46 | 0.15 |
| 3.75 | 0.74 | 1.19 | 1.50 | 1.17 | 0.50 | 0.34 | 1.48 | 0.57 | 1.57 | 0.26 |
| 3.85 | 0.77 | 1.28 | 1.56 | 1.24 | 0.69 | 0.31 | 1.21 | 0.36 | 1.03 | 0.29 |
| 3.95 | 0.80 | 1.33 | 1.59 | 1.25 | 0.88 | 0.29 | 1.05 | 0.33 | 0.81 | 0.32 |
| 4.05 | 0.81 | 1.33 | 1.68 | 1.34 | 1.03 | 0.30 | 0.90 | 0.29 | 0.73 | 0.40 |
| 4.15 | 0.85 | 1.34 | 1.70 | 1.42 | 1.25 | 0.35 | 0.78 | 0.27 | 0.69 | 0.45 |
| 4.25 | 0.86 | 1.26 | 1.65 | 1.47 | 1.44 | 0.41 | 0.74 | 0.38 | 0.75 | 0.44 |
| 4.35 | 0.91 | 1.15 | 1.49 | 1.48 | 1.40 | 0.50 | 0.70 | 0.57 | 0.90 | 0.78 |
| 4.45 | 0.97 | 1.07 | 1.21 | 1.38 | 1.53 | 0.61 | 0.68 | 0.60 | 0.89 | 0.69 |
| 4.55 | 1.05 | 0.99 | 1.04 | 1.28 | 1.63 | 0.69 | 0.67 | 0.83 | 0.87 | 0.84 |
| 4.65 | 1.12 | 0.94 | 0.86 | 1.13 | 1.55 | 0.66 | 0.69 | 0.77 | 1.07 | 0.85 |
| 4.75 | 1.19 | 0.92 | 0.77 | 1.01 | 1.58 | 0.75 | 0.67 | 1.14 | 1.08 | 1.02 |
| 4.85 | 1.24 | 0.92 | 0.73 | 0.94 | 1.60 | 0.79 | 0.73 | 1.04 | 1.27 | 1.11 |
| 4.95 | 1.24 | 0.93 | 0.69 | 0.89 | 1.51 | 0.85 | 0.72 | 1.15 | 1.27 | 1.11 |
| 5.05 | 1.24 | 0.95 | 0.67 | 0.82 | 1.46 | 0.92 | 0.74 | 1.15 | 1.46 | 1.26 |
| 5.15 | 1.20 | 1.00 | 0.70 | 0.84 | 1.43 | 0.90 | 0.76 | 1.19 | 1.46 | 1.26 |
| 5.25 | 1.15 | 1.03 | 0.74 | 0.80 | 1.36 | 0.96 | 0.79 | 1.20 | 1.40 | 1.37 |
| 5.35 | 1.09 | 1.07 | 0.76 | 0.81 | 1.30 | 0.99 | 0.82 | 1.42 | 1.39 | 1.41 |
| 5.45 | 1.05 | 1.06 | 0.80 | 0.80 | 1.23 | 0.93 | 0.86 | 1.48 | 1.52 | 1.44 |
| 5.55 | 1.00 | 1.08 | 0.84 | 0.81 | 1.12 | 0.99 | 0.85 | 1.39 | 1.46 | 1.41 |
| 5.65 | 0.97 | 1.07 | 0.88 | 0.83 | 1.12 | 0.94 | 0.87 | 1.28 | 1.43 | 1.42 |
| 5.75 | 0.95 | 1.09 | 0.90 | 0.86 | 1.00 | 1.01 | 0.89 | 1.24 | 1.37 | 1.46 |
| 5.85 | 0.93 | 1.08 | 0.95 | 0.87 | 0.92 | 0.91 | 0.87 | 1.32 | 1.31 | 1.43 |
| 5.95 | 0.93 | 1.07 | 0.96 | 0.89 | 0.90 | 0.94 | 0.86 | 1.05 | 1.35 | 1.30 |

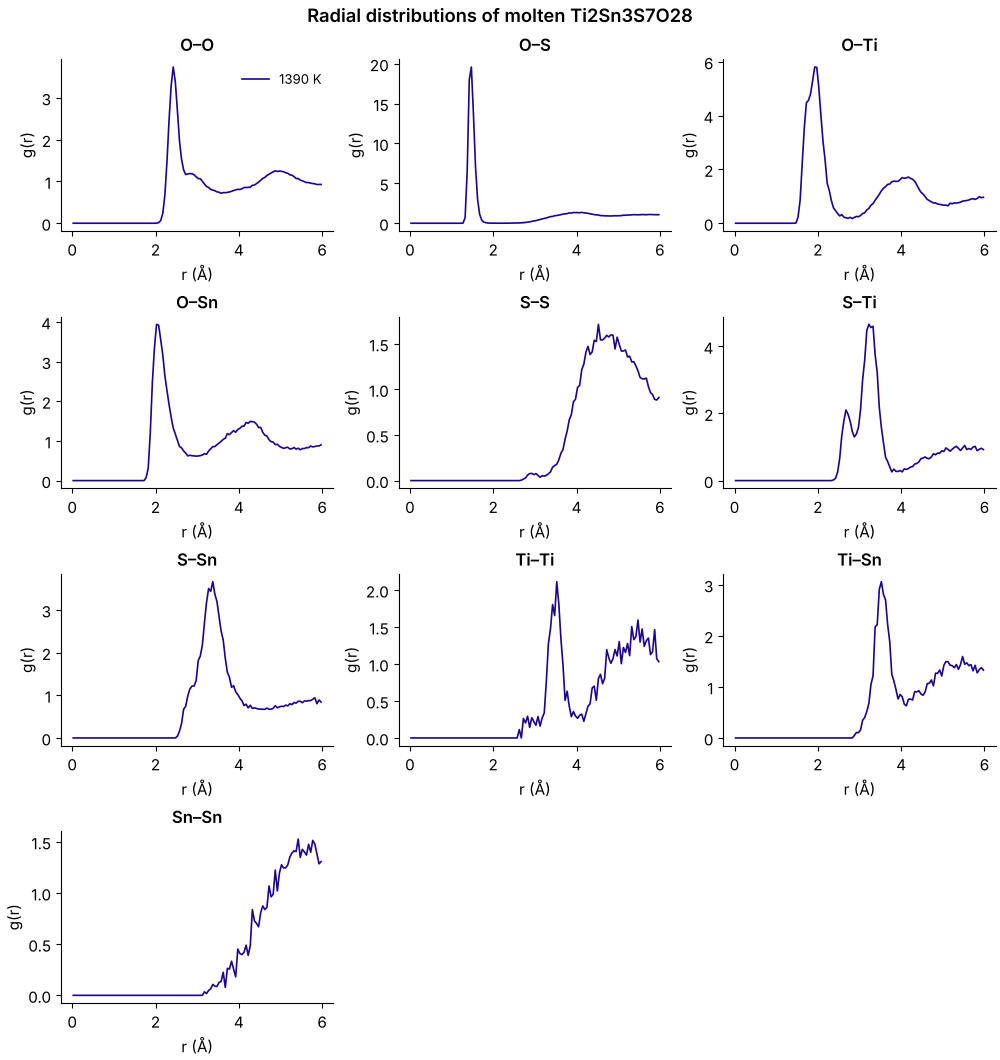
The radial distribution of each pair of elements in molten Ti2Sn3S7O28, at 1390 K.

The number of neighbours is the integral of 4πr²ρ g(r) out to the minimum after the first peak, on the finer steps. A peak under 0.8 doesn't count, and a pair is left out unless g(r), smoothed, then falls to under 1 and under 0.6 of the peak within the range gathered.

| T (K) | Pair | Peak (Å) | Height | Minimum (Å) | Of the second round the first | Of the first round the second |
| --- | --- | --- | --- | --- | --- | --- |
| 1390 | O–O | 2.43 | 3.7 | 3.65 | 7.51 | 7.51 |
| 1390 | O–S | 1.48 | 19.6 | 2.20 | 0.92 | 3.69 |
| 1390 | O–Ti | 1.93 | 5.8 | 2.80 | 0.38 | 5.32 |
| 1390 | O–Sn | 2.02 | 3.9 | 3.00 | 0.52 | 4.89 |
| 1390 | S–Sn | 3.38 | 3.7 | 4.60 | 1.97 | 4.59 |
| 1390 | Ti–Ti | 3.53 | 2.1 | 4.10 | 0.39 | 0.39 |
| 1390 | Ti–Sn | 3.53 | 3.1 | 4.15 | 1.04 | 0.69 |

## Diffusion

The mean squared displacement of O, in Å²:

| Time (ps) | 1390 K |
| --- | --- |
| 0.1 | 0.54 |
| 0.2 | 1.12 |
| 0.3 | 1.60 |
| 0.4 | 1.99 |
| 0.7 | 2.84 |
| 1.2 | 3.80 |
| 1.9 | 4.78 |
| 3.1 | 6.32 |
| 5.0 | 8.41 |
| 7.5 | 10.79 |
| 10.0 | 12.75 |
| 12.5 | 14.73 |
| 15.0 | 16.72 |
| 17.5 | 18.62 |
| 20.0 | 20.31 |

The mean squared displacement of S, in Å²:

| Time (ps) | 1390 K |
| --- | --- |
| 0.1 | 0.28 |
| 0.2 | 0.68 |
| 0.3 | 1.07 |
| 0.4 | 1.41 |
| 0.7 | 2.18 |
| 1.2 | 3.05 |
| 1.9 | 4.00 |
| 3.1 | 5.52 |
| 5.0 | 7.78 |
| 7.5 | 10.50 |
| 10.0 | 12.76 |
| 12.5 | 15.09 |
| 15.0 | 17.61 |
| 17.5 | 20.27 |
| 20.0 | 22.59 |

The mean squared displacement of Ti, in Å²:

| Time (ps) | 1390 K |
| --- | --- |
| 0.1 | 0.18 |
| 0.2 | 0.37 |
| 0.3 | 0.53 |
| 0.4 | 0.66 |
| 0.7 | 0.93 |
| 1.2 | 1.23 |
| 1.9 | 1.51 |
| 3.1 | 2.00 |
| 5.0 | 2.54 |
| 7.5 | 3.31 |
| 10.0 | 3.97 |
| 12.5 | 4.73 |
| 15.0 | 5.35 |
| 17.5 | 6.18 |
| 20.0 | 6.60 |

The mean squared displacement of Sn, in Å²:

| Time (ps) | 1390 K |
| --- | --- |
| 0.1 | 0.20 |
| 0.2 | 0.51 |
| 0.3 | 0.81 |
| 0.4 | 1.06 |
| 0.7 | 1.61 |
| 1.2 | 2.18 |
| 1.9 | 2.72 |
| 3.1 | 3.69 |
| 5.0 | 5.11 |
| 7.5 | 6.77 |
| 10.0 | 8.47 |
| 12.5 | 9.91 |
| 15.0 | 11.44 |
| 17.5 | 12.88 |
| 20.0 | 13.98 |

D is a sixth of the slope between a tenth and four tenths of the run, with an error from resampling the atoms. The table has it in 10⁻⁵ cm²/s, which is a tenth of an Å²/ps.

| Element | 1390 K |
| --- | --- |
| O | 1.32 ± 0.10 |
| S | 1.64 ± 0.26 |
| Ti | 0.46 ± 0.07 |
| Sn | 0.99 ± 0.16 |

## Ionic conductivity

If the ions moved independently with their nominal charges, σ would be Σ N q² D / (V kT), which is 16.02 S/cm when q is in e, D in Å²/ps, V in Å³ and kT in eV. At 1390 K that is 16.02 × (336 × 2² × 0.1317 + 84 × 6² × 0.1638 + 24 × 4² × 0.0460 + 36 × 2² × 0.0995)/(8865 × 0.1198) = 10.63 S/cm. Ions that are bound in a complex move together and carry less. So the second value uses the growth of the squared total dipole, Σ q r, between 1 and 3 ps, in the place of 6 t Σ N q² D. Its error is from five blocks.

| T (K) | Independent (S/cm) | Dipole's growth over 6 t V (e²/Å ps) | Together (S/cm) |
| --- | --- | --- | --- |
| 1390 | 10.63 ± 1.20 | 1.20e-2 ± 4.47e-3 | 1.60 ± 0.60 |

## Viscosity

The viscosity is V/kT times the integral of a shear stress's correlation with itself. Five independent shear stresses were followed, each in two halves of the run, and the error is the standard error of those ten. The table has the integral in mPa s against its upper limit.

| Limit (ps) | 1390 K |
| --- | --- |
| 0.2 | 1.24 ± 0.06 |
| 0.4 | 1.60 ± 0.12 |
| 0.6 | 1.90 ± 0.18 |
| 0.8 | 2.21 ± 0.25 |
| 1.0 | 2.53 ± 0.32 |
| 1.2 | 2.83 ± 0.36 |
| 1.4 | 3.11 ± 0.41 |
| 1.6 | 3.43 ± 0.47 |
| 1.8 | 3.66 ± 0.56 |
| 2.0 | 3.82 ± 0.62 |
| 2.2 | 4.00 ± 0.69 |
| 2.4 | 4.15 ± 0.75 |
| 2.6 | 4.38 ± 0.81 |
| 2.8 | 4.51 ± 0.88 |
| 3.0 | 4.66 ± 0.95 |
| 3.2 | 4.79 ± 1.03 |
| 3.4 | 4.89 ± 1.08 |
| 3.6 | 4.87 ± 1.12 |
| 3.8 | 4.89 ± 1.16 |
| 4.0 | 4.95 ± 1.22 |

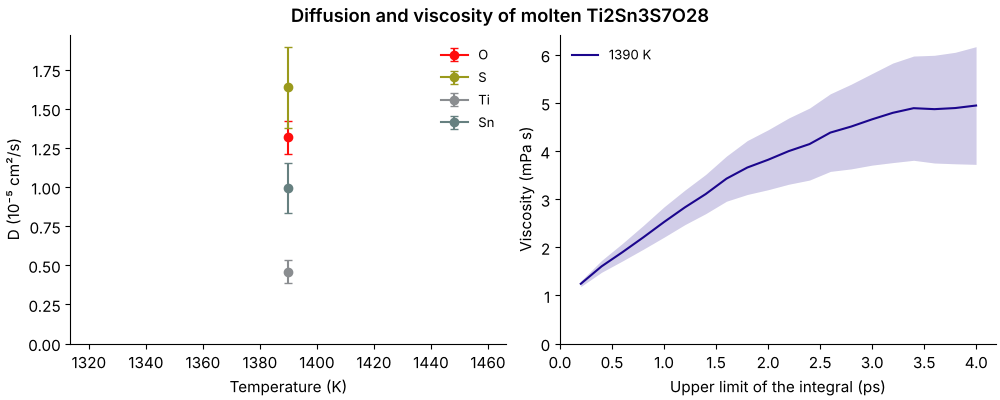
Each element's diffusion coefficient in molten Ti2Sn3S7O28 at the one temperature that was kept (left), and the Green–Kubo integral of its shear stress with its standard error (right). Its noise grows with the limit, so a viscosity is read from the first stretch that rises by under 15%, if there is one, and leaves out any later drift.

Noise grows with the limit, so the value taken is the mean over the first stretch, from 0.6, 1, 1.4 or 2 ps to twice that, in which the integral rises by under 15%. Half that stretch's change is added to its error in quadrature. Failing such a stretch the last is used, and gives only a lower limit if the rise is larger than the error. At 1390 K it is 4.54 ± 1.09 mPa s, from 2 to 4 ps.
